# Polymorphs under pressure: CuBPbBr7, polymorph S4

DFT here is VASP in r²SCAN+rVV10.

The nominal charges in CuBPbBr7 are Cu +2, B +3, Pb +2 and Br -1.

## The polymorphs of CuBPbBr7 under pressure

Pressure favours the denser polymorph, since its free energy rises at a rate equal to its volume. All are counted from S4, which has the lowest free energy at 300 K among those calculated in DFT, though it need not have the lowest static energy. To first order, one that lies ΔF above it and differs in volume by ΔV overtakes it at P = −ΔF/ΔV, where one GPa times one Å³ is 6.2415 meV. The static energy ΔE gives a second estimate, without vibrations or the orderings' entropy.

No new runs are needed for this. A static energy is that of the polymorph's lowest state, as it was relaxed for the ranking in r²SCAN+rVV10 without a U and with spins started parallel, with no spin–orbit coupling, and a volume is the mean over its states by their shares at 300 K. The free energies are those of the polymorphs' ranking, which adds the learned potential's harmonic vibrations and the orderings' entropy to DFT's energies. A relaxation settles a volume only roughly, so a ΔV within a chosen 0.5%, here 0.155 Å³/atom, is taken to leave the crossing unresolved.

| polymorph | volume (Å³/atom) | ΔV (Å³/atom) | ΔF at 300 K (meV/atom) | static ΔE (meV/atom) | crossing at 300 K (GPa) | static crossing (GPa) |
| --- | --- | --- | --- | --- | --- | --- |
| S4 | 31.090 | 0.000 | 0.00 | 0.00 | — | — |
| S41 | 30.226 | -0.864 | +0.30 | +2.58 | 0.06 | 0.48 |
| S13 | 30.316 | -0.774 | +0.40 | +0.95 | 0.08 | 0.20 |
| S11 | 30.298 | -0.792 | +0.40 | +0.81 | 0.08 | 0.16 |
| S8 | 30.378 | -0.712 | +0.47 | +0.73 | 0.11 | 0.16 |
| S9 | 30.320 | -0.770 | +0.51 | +0.84 | 0.11 | 0.17 |
| S5 | 31.011 | -0.079 | +0.62 | +0.63 | unresolved | unresolved |
| S7 | 30.326 | -0.764 | +0.70 | +1.00 | 0.15 | 0.21 |
| S6 | 30.218 | -0.872 | +0.80 | +0.81 | 0.15 | 0.15 |
| S50 | 30.442 | -0.648 | +1.44 | +3.59 | 0.36 | 0.89 |
| S3 | 28.648 | -2.442 | +7.85 | -0.93 | 0.52 | already lower |
| S1 | 29.669 | -1.421 | +8.46 | -0.29 | 0.95 | already lower |
| S2 | 29.869 | -1.221 | +8.89 | +0.31 | 1.17 | 0.04 |
| S417 | 30.431 | -0.659 | +9.39 | +9.59 | above 2.0 | above 2.0 |
| S157 | 29.878 | -1.212 | +16.15 | +8.85 | above 2.0 | 1.17 |

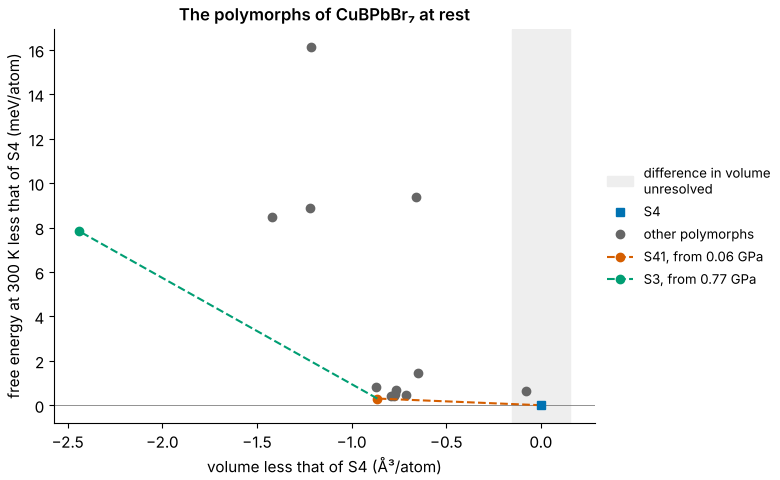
Each polymorph's free energy at 300 K against its static volume, both counted from those of S4. Pressure favours the points to the left. A dashed line leads to each polymorph that takes over, and its steepness is proportional to the pressure at which it does.

First order neglects that two polymorphs may compress differently, so it holds only at a pressure that is small beside the bulk modulus. That of S4 is 10.2 GPa, and the order is followed to a fifth of it, 2.0 GPa. At 300 K, S41 takes over from S4 at 0.30/(0.864 × 6.2415) = 0.06 GPa. Moving their difference in volume by 0.155 either way makes that 0.05 to 0.07 GPa, and each meV per atom of error in their free energies moves it by 0.19 GPa. At 300 K, S3 takes over from S41 at 7.55/(1.578 × 6.2415) = 0.77 GPa. Moving their difference in volume by 0.155 either way makes that 0.70 to 0.85 GPa, and each meV per atom of error in their free energies moves it by 0.10 GPa. Allowing for a volume that is up to 0.155 Å³/atom smaller than calculated, S13, S11, S9 and S6 might overtake S41 below 0.77 GPa.

### How far to trust it

The thermal terms are the learned potential's and harmonic, which is poor for a polymorph with soft modes, and nothing here measures their error. The volumes are static ones at rest, so thermal expansion is left out. Only polymorphs that were calculated in DFT are compared, so a denser one that is high at rest would be missed, and so would decomposition into other compounds. The first-order comparison has no U, whose effect on that order wasn't calculated.
